# Surface energies, cleavage and equilibrium shape: Yb5Tl3F24, polymorph F1

The nominal charges in Yb5Tl3F24 are Yb +3, Tl +3 and F -1.

## Set-up

The slabs are cut from S6, the ordering of polymorph F1 that stands for the most weight at 300 K, 42%. Miller indices refer to the conventional Cm cell with a = 8.976, b = 13.599 and c = 7.592 Å, α = 90.0°, β = 126.2° and γ = 90.0°.

A face's energy γ is what it costs to make a unit of its area, found from a slab with two faces: γ = (E_slab − N e_crystal)/2A, where the slab has N atoms and A is the area of one side. It sets which faces a crystal shows, where it cleaves, and how much small particles or thin films pay for their surface.

The many faces and cuts are ranked first in PET-OMat, an open machine-learned potential trained on PBE and PBE+U, with the D3 dispersion correction added. The faces tried are the lattice's densest planes and those whose planes of atoms lie furthest apart. Each is cut between every two planes of atoms, through a plane whose atoms can be shared between the two sides, and along the path that breaks the weakest bonds, which needn't be flat. Every slab has the crystal's own composition. The lowest cuts are relaxed with their middle held, first in their own symmetry and then after a random shake of 0.1 Å.

## The ranking in PET-OMat

| Face | Spacing of lattice planes (Å) | Widest empty space between planes of atoms (Å) | Faces of its kind, with their opposites |
| --- | --- | --- | --- |
| (010) | 6.80 | 1.24 | 2 |
| (110) | 6.40 | 0.47 | 4 |
| (1 1 −1) | 6.39 | 0.45 | 4 |
| (001) | 6.13 | 1.01 | 2 |
| (021) | 4.55 | 0.92 | 4 |
| (2 0 −1) | 4.49 | 1.02 | 2 |
| (130) | 3.84 | 0.69 | 4 |
| (1 3 −1) | 3.84 | 0.66 | 4 |
| (2 2 −1) | 3.75 | 0.99 | 4 |
| (100) | 3.62 | 0.53 | 2 |
| (1 0 −2) | 1.86 | 1.14 | 2 |
| (101) | 1.86 | 1.09 | 2 |

For the cuts that were relaxed the program returned the following, with energies in J/m². Each relaxation has at most 90 steps, and a shake is kept only if it gains over 0.02 J/m² and 4%. A result is rejected if an atom moves over 3 Å, atoms come too close, the slab swells by 2.4 Å or its surface energy falls below −0.03 J/m², which may also drop a real reconstruction. Broken bonds are counted for one surface cell, whose area is given. A bond's cutoff is put in the widest gap among that pair's distances in the crystal, between 1.15 and 1.4 times the shortest, which gives 2.64 Å for Tl–F and 2.87 Å for Yb–F.

| Face | Atoms | Area (Å²) | Like sides | Broken bonds | Largest move (Å) | As cut | Relaxed | Shaken |
| --- | --- | --- | --- | --- | --- | --- | --- | --- |
| (010) | 64 | 55.0 | no | 5 Yb–F, 3 Tl–F | 0.27 | 0.672 | 0.543 | 0.543 |
| (100) | 96 | 103.2 | no | 11 Yb–F, 3 Tl–F | 0.51 | 1.071 | 0.628 | 0.628 |
| (110) | 64 | 58.5 | no | 3 Tl–F, 6 Yb–F | 1.31 | 1.054 | 0.651 | 0.651 |
| (1 1 −1) | 64 | 58.6 | no | 5 Yb–F, 4 Tl–F | 1.27 | 1.084 | 0.678 | 0.678 |
| (110) | 64 | 58.5 | no | 7 Yb–F, 2 Tl–F | 1.31 | 1.168 | 0.680 | 0.680 |
| (1 1 −1) | 64 | 58.6 | no | 3 Tl–F, 7 Yb–F | 0.98 | 1.129 | 0.694 | 0.694 |
| (110) | 128 | 117.0 | no | 6 Tl–F, 13 Yb–F | 2.00 | 1.284 | 0.708 | 0.708 |
| (100) | 96 | 103.2 | no | 13 Yb–F, 3 Tl–F | 2.62 | 1.408 | 0.759 | 0.747 |
| (100) | 192 | 206.5 | no | 26 Yb–F, 6 Tl–F | 2.63 | 1.408 | 0.760 | 0.747 |
| (110) | 128 | 117.0 | no | 12 Yb–F, 7 Tl–F | 2.46 | 1.232 | 0.767 | 0.767 |
| (1 1 −1) | 128 | 117.1 | no | 10 Yb–F, 9 Tl–F | 2.48 | 1.249 | 0.782 | 0.782 |
| (2 0 −1) | 96 | 83.4 | no | 5 Tl–F, 9 Yb–F | 1.06 | 1.260 | 0.786 | 0.786 |
| (1 3 −1) | 96 | 97.4 | no | 12 Yb–F, 6 Tl–F | 1.24 | 1.235 | 0.791 | 0.791 |
| (2 0 −1) | 96 | 83.4 | no | 4 Tl–F, 11 Yb–F | 0.86 | 1.266 | 0.794 | 0.794 |
| (1 1 −1) | 128 | 117.1 | no | 7 Tl–F, 14 Yb–F | 2.52 | 1.298 | 0.796 | 0.796 |
| (130) | 96 | 97.3 | no | 9 Tl–F, 10 Yb–F | 1.39 | 1.209 | 0.802 | 0.801 |
| (2 2 −1) | 96 | 99.9 | no | 15 Yb–F, 6 Tl–F | 0.61 | 1.248 | 0.821 | 0.821 |
| (2 2 −1) | 96 | 99.9 | no | 10 Yb–F, 6 Tl–F | 1.85 | 1.290 | 0.830 | 0.830 |
| (1 3 −1) | 96 | 97.4 | no | 9 Yb–F, 9 Tl–F | 2.70 | 1.197 | 0.869 | 0.869 |
| (2 0 −1) | 96 | 83.4 | no | 12 Yb–F, 4 Tl–F | 1.45 | 1.578 | 0.886 | 0.886 |
| (130) | 96 | 97.3 | no | 12 Yb–F, 7 Tl–F | 2.39 | 1.807 | 0.904 | 0.904 |
| (100) | 96 | 103.2 | no | 13 Yb–F, 4 Tl–F | 1.94 | 1.383 | 0.909 | 0.909 |
| (100) | 192 | 206.5 | no | 24 Yb–F, 9 Tl–F | 2.00 | 1.391 | 0.915 | 0.915 |
| (130) | 96 | 97.3 | no | 10 Tl–F, 10 Yb–F | 2.05 | 1.312 | 0.920 | 0.920 |
| (1 3 −1) | 96 | 97.4 | no | 11 Yb–F, 8 Tl–F | 2.28 | 1.814 | 0.926 | 0.926 |
| (100) | 96 | 103.2 | no | 11 Yb–F, 5 Tl–F | 1.92 | 1.412 | 0.934 | 0.934 |
| (010) | 64 | 55.0 | no | 6 Yb–F, 3 Tl–F | 1.33 | 1.416 | 0.944 | 0.944 |
| (1 3 −1) | 192 | 194.8 | no | 14 Tl–F, 24 Yb–F | 2.38 | 1.776 | 0.962 (cut to 40 steps, as more were rejected) | rejected |
| (1 3 −1) | 96 | 97.4 | no | 7 Tl–F, 12 Yb–F | 2.38 | 1.776 | 0.962 (cut to 40 steps, as more were rejected) | rejected |
| (021) | 64 | 82.2 | no | 8 Yb–F, 9 Tl–F | 3.00 | 1.751 | 0.979 | 0.979 |
| (2 0 −1) | 96 | 83.4 | no | 6 Tl–F, 9 Yb–F | 1.23 | 1.523 | 0.981 | 0.981 |
| (1 3 −1) | 96 | 97.4 | no | 12 Yb–F, 8 Tl–F | 2.76 | 1.808 | 0.988 | 0.982 |
| (001) | 64 | 61.0 | no | 9 Tl–F, 3 Yb–F | 0.80 | 1.604 | 0.989 | 0.989 |
| (010) | 64 | 55.0 | no | 5 Yb–F, 4 Tl–F | 1.30 | 1.266 | 0.999 | 0.999 |
| (021) | 64 | 82.2 | no | 8 Yb–F, 9 Tl–F | 1.84 | 1.638 | 1.026 | 1.026 |
| (101) | 160 | 201.1 | no | 24 Yb–F, 14 Tl–F | 2.98 | 1.549 | 1.035 | 1.035 |
| (2 2 −1) | 96 | 99.9 | no | 10 Yb–F, 8 Tl–F | 2.06 | 1.569 | 1.043 | 1.043 |
| (101) | 160 | 201.1 | no | 13 Tl–F, 25 Yb–F | 2.52 | 1.627 | 1.046 | rejected |
| (2 2 −1) | 96 | 99.9 | no | 10 Tl–F, 13 Yb–F | 2.20 | 1.504 | 1.047 (cut to 40 steps, as more were rejected) | rejected |
| (101) | 160 | 201.1 | no | 12 Tl–F, 26 Yb–F | 1.01 | 1.722 | 1.056 (cut to 15 steps, as more were rejected) | rejected |
| (1 0 −2) | 160 | 201.3 | no | 24 Yb–F, 15 Tl–F | 2.28 | 1.640 | 1.059 | 1.030 |
| (010) | 64 | 55.0 | yes | 6 Yb–F, 10 Tl–F | 1.78 | 2.094 | 1.063 | 1.063 |
| (1 0 −2) | 160 | 201.3 | no | 25 Tl–F, 15 Yb–F | 2.36 | 1.608 | 1.084 | 1.084 |
| (001) | 64 | 61.0 | no | 4 Yb–F, 9 Tl–F | 0.96 | 1.649 | 1.106 | 1.106 |
| (130) | 192 | 194.7 | no | 24 Yb–F, 15 Tl–F | 1.86 | 1.799 | 1.113 (cut to 15 steps, as more were rejected) | rejected |
| (001) | 64 | 61.0 | no | 4 Yb–F, 9 Tl–F | 2.44 | 1.724 | 1.121 | 1.121 |
| (021) | 64 | 82.2 | no | 9 Yb–F, 7 Tl–F | 1.60 | 1.678 | 1.130 (cut to 15 steps, as more were rejected) | rejected |
| (021) | 64 | 82.2 | no | 8 Yb–F, 8 Tl–F | 2.55 | 1.575 | 1.143 | 1.143 |
| (130) | 96 | 97.3 | no | 12 Yb–F, 8 Tl–F | 1.82 | 1.795 | 1.173 (cut to 15 steps, as more were rejected) | rejected |
| (001) | 64 | 61.0 | no | 7 Tl–F, 5 Yb–F | 2.45 | 1.679 | 1.231 | 1.231 |

A face's best cut is its lowest, though a tie within 5% goes to one with like sides, and then to the one with fewest atoms. The whole ranking took 8.5 core-hours.

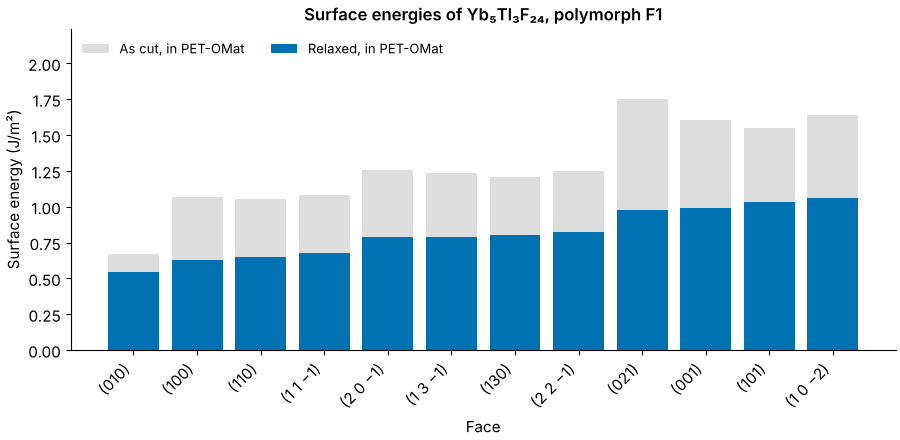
The energy of each face's best cut, before and after relaxing in PET-OMat.

## The equilibrium shape

By Wulff's construction, the shape of least surface energy for its volume has each face at a distance from the centre in proportion to its γ. A face whose plane lies outside the others' doesn't appear. Where a slab's sides differ, both get their mean energy.

| Face | γ (J/m²) | Share of the area |
| --- | --- | --- |
| (010) | 0.543 | 24% |
| (100) | 0.628 | 13% |
| (110) | 0.651 | 24% |
| (1 1 −1) | 0.678 | 35% |
| (2 0 −1) | 0.786 | 1% |
| (1 3 −1) | 0.791 | none |
| (130) | 0.802 | none |
| (2 2 −1) | 0.821 | none |
| (021) | 0.979 | none |
| (001) | 0.989 | 3% |
| (101) | 1.035 | none |
| (1 0 −2) | 1.059 | none |

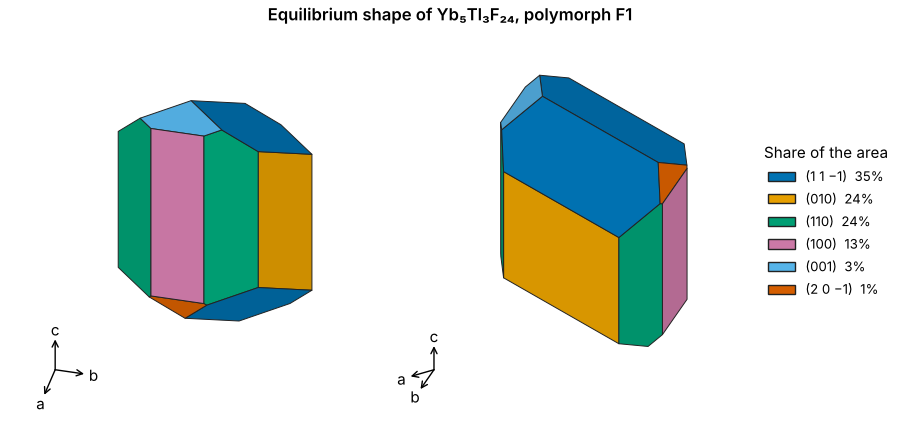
The equilibrium shape by Wulff's construction from PET-OMat's surface energies, seen from two directions. Faces that symmetry makes equal share a colour with their opposites, and the arrows are the cell's edges.

The mean over the area is Σ share × γ = 0.643 J/m², and the faces' spread about it is 12% of that. With the distances in units of γ, the shape has an area of 7.61 and a volume of 1.632, so its shape factor A/V^(2/3) is 5.49, against (36π)^(1/3) = 4.84 for a sphere. The crystal has 11.69 Å³ an atom, so a particle whose volume is that of a cube of side L has a surface energy per atom of 40.15 meV/Å² × 5.49 × 11.69 Å³/L, which is 52 meV for 5 nm, 13 meV for 20 nm and 3 meV for 100 nm.

## The slabs' thickness

Low cuts are relaxed again in PET-OMat, and then with more repeats and a deeper skin of free atoms. They aren't shaken, so they can lie above the ranking's values. It returned:

| Face | Atoms | Thickness (Å) | Energy (eV) | Crystal's energy per atom (eV) | γ (J/m²) |
| --- | --- | --- | --- | --- | --- |
| (010) | 64 | 12.77 | −358.0445 | −5.652765 | 0.5434 |
| (010) | 96 | 19.57 | −538.9573 | −5.652765 | 0.5399 |
| (010) | 128 | 26.37 | −719.9004 | −5.652765 | 0.5320 |
| (110) | 64 | 12.57 | −357.0362 | −5.652923 | 0.6506 |
| (110) | 96 | 18.97 | −538.2035 | −5.652923 | 0.6131 |
| (110) | 128 | 25.36 | −719.2256 | −5.652923 | 0.5955 |
| (1 1 −1) | 64 | 12.56 | −356.8174 | −5.652767 | 0.6785 |
| (1 1 −1) | 96 | 18.95 | −537.9674 | −5.652767 | 0.6427 |
| (1 1 −1) | 128 | 25.34 | −719.0316 | −5.652767 | 0.6187 |

## Result

No slab of S6 was finished in DFT. In PET-OMat the lowest face is (010) at 0.54 J/m². Its cut breaks 5 Yb–F bonds and 3 Tl–F bonds in each surface cell. Making two such faces takes 2γ = 1.09 J/m², or 68 meV/Å². In PET-OMat the 12 faces run from 0.54 to 1.06 J/m².

By PET-OMat's energies the equilibrium crystal has the most area on (1 1 −1) (35% of its area), (010) (24%) and (110) (24%), with a mean of 0.64 J/m².

## Limits

The faces are clean, in vacuum and at 0 K, and have the crystal's own composition. A rearrangement that one shake missed, a reconstruction in a larger cell, another termination or adsorbed molecules could lower them. F1-3, which stands for 20% of the weight at 300 K, has no slab in DFT. S521, which stands for 19% of the weight at 300 K, has no slab in DFT. F1-2, which stands for 14% of the weight at 300 K, has no slab in DFT. In PET-OMat an atom moves over 2 Å on (021), (101) and (1 0 −2), which may be a reaction. DFT didn't check that, and the ranking depends on it. (010) has no DFT value, since its electrons didn't settle. (110) has no DFT value, since its electrons didn't settle. PET-OMat's values have no error bar, and it has no explicit spins, though this crystal is a magnet. Spin–orbit coupling is left out, though it is strong in Tl.
